# Bound pairs of defects: KRbTlV3Cl9, polymorph S1289

The nominal charges in KRbTlV3Cl9 are K +1, Rb +1, Tl +1, V +2 and Cl -1.

Defects of opposite charge attract, and two antisites that undo each other can sit side by side. So the cheapest neutral exchanges or pairs of vacancies were put in one cell and relaxed, the first on its chosen site and the second on the nearest site of its kind. A vacancy near its own interstitial wasn't tried. Such a pair may heal, but where it doesn't it can be much cheaper than the two apart. Such a cell is neutral, but its dipole still meets its images. That is taken away as for two point charges, of the size that the two have when apart, in the static permittivity, and half of it joins the error bar, taken at their nominal charges if those are larger.

The supercell of 120 atoms, the settings of VASP's r²SCAN+rVV10+U, the formation energy and the crystal's chemical potentials are those of the native point defects. There the perfect cell's energy was −1533.8553 eV, and the band edges gave E_v = 2.024 eV and a gap of 2.91 eV.

## The K-on-Rb antisite with the Rb-on-K antisite

The two sites are 3.76 Å apart in the perfect crystal. VASP printed this energy after each step of the relaxation, in eV, and then these last iterations.

```
   1 F= -.15337713E+04 E0= -.15337713E+04  d E =-.543281E-52  mag=    -0.0000
   1 F= -.15338437E+04 E0= -.15338437E+04  d E =-.153384E+04  mag=    -0.0000
   2 F= -.15338533E+04 E0= -.15338533E+04  d E =-.153385E+04  mag=    -0.0000
   3 F= -.15338545E+04 E0= -.15338545E+04  d E =-.153385E+04  mag=    -0.0000
   4 F= -.15338552E+04 E0= -.15338552E+04  d E =-.153386E+04  mag=    -0.0000
   1 F= -.15338556E+04 E0= -.15338556E+04  d E =-.551922E-41  mag=    -0.0000
   1 F= -.15337710E+04 E0= -.15337710E+04  d E =-.385248E-43  mag=    -0.0000
   1 F= -.15338557E+04 E0= -.15338557E+04  d E =-.216745E-11  mag=    -0.0000

       N       E                     dE             d eps       ncg     rms          rms(c)
...
DAV:  13    -0.153385925555E+04   -0.34711E-02   -0.95386E-02  2304   0.418E-01    0.404E-01
DAV:  14    -0.153385886401E+04    0.39154E-03   -0.62819E-03  2160   0.129E-01    0.367E-01
DAV:  15    -0.153385647919E+04    0.23848E-02   -0.32157E-03  2360   0.239E-01    0.343E-01
DAV:  16    -0.153385561867E+04    0.86052E-03   -0.91574E-03  2696   0.291E-01    0.272E-01
DAV:  17    -0.153385590042E+04   -0.28174E-03   -0.47033E-03  1880   0.112E-01    0.288E-01
DAV:  18    -0.153385573538E+04    0.16503E-03   -0.31863E-04  1104   0.404E-02
   1 F= -.15338557E+04 E0= -.15338557E+04  d E =-.216745E-11  mag=    -0.0000

  free  energy   TOTEN  =     -1533.85573538 eV
  energy  without entropy=    -1533.85573538  energy(sigma->0) =    -1533.85573538
```

With the other k-point the same atoms gave this.

```
   1 F= -.15338979E+04 E0= -.15338979E+04  d E =-.106799E-12  mag=     0.0000
```

Among the native defects, the two relaxed states gave these values.

| State | E_defect − E_perfect (eV) | Far atoms' constant (V) | E_corr (eV) | E_f against the pure elements, at E_F = 0 (eV) |
|---|---|---|---|---|
| K-on-Rb antisite at 0 | 7.883 | 0.000 | 0.000 | −0.04 |
| Rb-on-K antisite at 0 | −7.935 | 0.000 | 0.000 | −0.01 |

The pair's cell lies −1533.8557 − (−1533.8553) = 0.000 eV from the perfect one, and its largest force ended at 0.028 eV/Å. The relaxation and the second sampling of k took 31 min of wall time on 16 CPU cores. Far apart the two are cheapest at charges 0 and 0, where they cost (7.883) + (0.000) + (−7.935) + (0.000) = −0.051 eV, counting each one's difference and its correction. Their binding energy is −0.051 − (0.000) = −0.05 ± 0.01 eV, where a positive value means that they attract. The error bar covers the k-points, the corrections and the three relaxations, and leaves out strain between images and the functional. An exchange adds and removes nothing, so the pair costs 0.00 eV under any conditions.

## The K-on-Tl antisite with the Tl-on-K antisite

The two sites are 3.80 Å apart in the perfect crystal. VASP printed this energy after each step of the relaxation, in eV, and then these last iterations.

```
   1 F= -.15338210E+04 E0= -.15338210E+04  d E =-.136704E-16  mag=    -0.0000
   1 F= -.15338533E+04 E0= -.15338533E+04  d E =-.153385E+04  mag=    -0.0000
   2 F= -.15338569E+04 E0= -.15338569E+04  d E =-.153386E+04  mag=    -0.0000
   3 F= -.15338590E+04 E0= -.15338590E+04  d E =-.153386E+04  mag=    -0.0000
   1 F= -.15338597E+04 E0= -.15338597E+04  d E =-.266125E-44  mag=    -0.0000
   1 F= -.15333742E+04 E0= -.15333742E+04  d E =-.120686E-26  mag=     0.0000
   1 F= -.15338613E+04 E0= -.15338613E+04  d E =-.232945E-13  mag=    -0.0001

       N       E                     dE             d eps       ncg     rms          rms(c)
...
DAV:  10    -0.153389916806E+04    0.25254E-01   -0.96442E-02  2576   0.679E-01    0.986E-01
DAV:  11    -0.153388247725E+04    0.16691E-01   -0.22988E-02  2408   0.431E-01    0.568E-01
DAV:  12    -0.153386708099E+04    0.15396E-01   -0.22985E-02  2560   0.482E-01    0.396E-01
DAV:  13    -0.153386198483E+04    0.50962E-02   -0.28717E-02  2432   0.427E-01    0.338E-01
DAV:  14    -0.153386141307E+04    0.57176E-03   -0.12144E-02  2320   0.201E-01    0.315E-01
DAV:  15    -0.153386134791E+04    0.65155E-04   -0.97115E-04  1504   0.583E-02
   1 F= -.15338613E+04 E0= -.15338613E+04  d E =-.232945E-13  mag=    -0.0001

  free  energy   TOTEN  =     -1533.86134791 eV
  energy  without entropy=    -1533.86134791  energy(sigma->0) =    -1533.86134791
```

With the other k-point the same atoms gave this.

```
   1 F= -.15338874E+04 E0= -.15338874E+04  d E =-.299055E-12  mag=    -0.0000
```

Among the native defects, the two relaxed states gave these values.

| State | E_defect − E_perfect (eV) | Far atoms' constant (V) | E_corr (eV) | E_f against the pure elements, at E_F = 0 (eV) |
|---|---|---|---|---|
| K-on-Tl antisite at 0 | 44.945 | 0.000 | 0.000 | −2.16 |
| Tl-on-K antisite at 0 | −44.971 | 0.000 | 0.000 | 2.14 |

The pair's cell lies −1533.8613 − (−1533.8553) = −0.006 eV from the perfect one, and its largest force ended at 0.043 eV/Å. The relaxation and the second sampling of k took 47 min of wall time on 16 CPU cores. Far apart the two are cheapest at charges 0 and 0, where they cost (44.945) + (0.000) + (−44.971) + (0.000) = −0.027 eV, counting each one's difference and its correction. Their binding energy is −0.027 − (−0.006) = −0.02 ± 0.02 eV, where a positive value means that they attract. The error bar covers the k-points, the corrections and the three relaxations, and leaves out strain between images and the functional. An exchange adds and removes nothing, so the pair costs −0.01 eV under any conditions.

## The Rb-on-Tl antisite with the Tl-on-Rb antisite

The two sites are 3.75 Å apart in the perfect crystal. VASP printed this energy after each step of the relaxation, in eV, and then these last iterations.

```
   1 F= -.15338092E+04 E0= -.15338092E+04  d E =-.995866E-13  mag=    -0.0000
   1 F= -.15338521E+04 E0= -.15338521E+04  d E =-.153385E+04  mag=    -0.0000
   2 F= -.15338570E+04 E0= -.15338570E+04  d E =-.153386E+04  mag=    -0.0000
   1 F= -.15338591E+04 E0= -.15338591E+04  d E =-.159294E-45  mag=    -0.0000
   1 F= -.15322537E+04 E0= -.15322537E+04  d E =-.721021E-24  mag=    -1.9976
   1 F= -.15338198E+04 E0= -.15338198E+04  d E =-.318707E-22  mag=     6.0004
   1 F= -.15338241E+04 E0= -.15338241E+04  d E =-.201115E-22  mag=     6.0000
   1 F= -.15338300E+04 E0= -.15338300E+04  d E =-.491178E-21  mag=     6.0000
   1 F= -.15333160E+04 E0= -.15333160E+04  d E =-.214392E-22  mag=     5.9988
   1 F= -.15338307E+04 E0= -.15338307E+04  d E =-.975565E-23  mag=     6.0000
   1 F= -.15338230E+04 E0= -.15338230E+04  d E =-.295857E-22  mag=     6.0000
   1 F= -.15338582E+04 E0= -.15338582E+04  d E =-.139353E-56  mag=    -0.0000

       N       E                     dE             d eps       ncg     rms          rms(c)
...
DAV:  12    -0.153386943863E+04    0.43096E-01   -0.18695E-01  2464   0.722E-01    0.116E+00
DAV:  13    -0.153385734143E+04    0.12097E-01   -0.75875E-02  2304   0.397E-01    0.611E-01
DAV:  14    -0.153385740817E+04   -0.66737E-04   -0.92901E-03  2440   0.166E-01    0.409E-01
DAV:  15    -0.153385754603E+04   -0.13786E-03   -0.34532E-03  2008   0.131E-01    0.192E-01
DAV:  16    -0.153385806439E+04   -0.51837E-03   -0.24111E-03  2032   0.999E-02    0.106E-01
DAV:  17    -0.153385820753E+04   -0.14314E-03   -0.95948E-04  1496   0.539E-02
   1 F= -.15338582E+04 E0= -.15338582E+04  d E =-.139353E-56  mag=    -0.0000

  free  energy   TOTEN  =     -1533.85820753 eV
  energy  without entropy=    -1533.85820753  energy(sigma->0) =    -1533.85820753
```

With the other k-point the same atoms gave this.

```
   1 F= -.15338999E+04 E0= -.15338999E+04  d E =-.800016E-15  mag=     0.0000
```

Among the native defects, the two relaxed states gave these values.

| State | E_defect − E_perfect (eV) | Far atoms' constant (V) | E_corr (eV) | E_f against the pure elements, at E_F = 0 (eV) |
|---|---|---|---|---|
| Rb-on-Tl antisite at 0 | 37.039 | 0.000 | 0.000 | −2.14 |
| Tl-on-Rb antisite at 0 | −37.062 | 0.000 | 0.000 | 2.12 |

The pair's cell lies −1533.8582 − (−1533.8553) = −0.003 eV from the perfect one, and its largest force ended at 0.020 eV/Å. The last 1 of those steps, a run of their own, and the second sampling of k took 19 min of wall time on 16 CPU cores. Far apart the two are cheapest at charges 0 and 0, where they cost (37.039) + (0.000) + (−37.062) + (0.000) = −0.023 eV, counting each one's difference and its correction. Their binding energy is −0.023 − (−0.003) = −0.02 ± 0.01 eV, where a positive value means that they attract. The error bar covers the k-points, the corrections and the three relaxations, and leaves out strain between images and the functional. An exchange adds and removes nothing, so the pair costs 0.00 eV under any conditions.

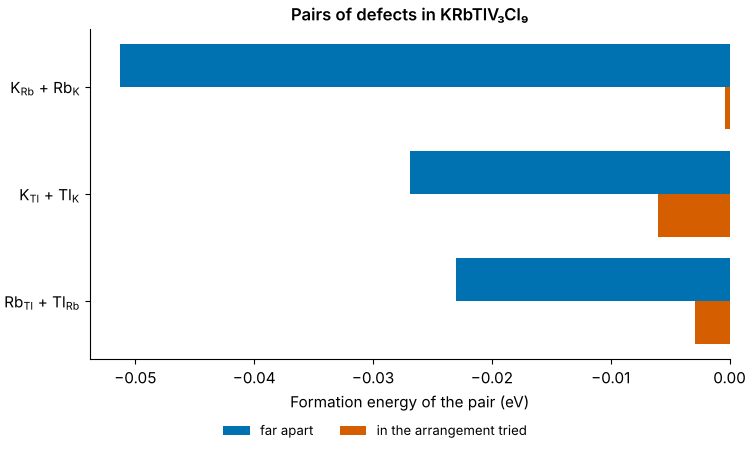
Each neutral pair's formation energy with its two defects far apart, and with the second on the nearest site of its kind to the first one's chosen site, which needn't be the closest pair in the crystal. The difference is their binding energy. A subscript is the site.

One arrangement of each pair was tried: the first defect on its chosen site, and the second on the nearest to that, which needn't be its own best. Another may bind more strongly.
